# Inelastic neutron scattering: Lu6GeAu, polymorph F1

Lu6GeAu is treated as an alloy, with no charges.

The phonons here are calculated in the learned interatomic potential that was used for the structure search.

A neutron that creates a phonon loses that phonon's energy, so the scattering at each momentum transfer Q maps the spectrum. For one mode of angular frequency ω and eigenvector e, the strength is |Σ b·exp(−Q·U·Q/2)·(Q·e)/√m|²·(n + 1)·ħ/(2ω). Σ runs over the primitive cell's N atoms, b is the natural element's coherent scattering length in pymatgen's table, U the atom's mean square displacement, m its mass and n the mode's occupation. The dynamical matrix is taken at Q with the atoms' positions in its phases, so e already holds the phase factor through which the atoms interfere. S(Q, E) is the sum of the strengths in an energy bin, averaged over the directions of Q, and divided by N and by the bin's width. Modes under 0.1 THz are left out.

Polymorph F1 is an ensemble of orderings. This covers ordering F1-1 (Pmc2_1, 32 atoms) and ordering F1-9 (P1, 64 atoms), which stand for 87% and 12% of its weight at 300 K, each for itself and for any uncalculated orderings that are assigned to it.

## Ordering F1-1

The phonons are the learned potential's, from a supercell of 1568 atoms. In each of 40 shells of Q, 0.25 1/Å thick, 100 vectors were drawn at random. The table gives S(Q, E) in thousandths of fm² per meV and atom, averaged over ranges of Q in 1/Å. Empty rows are skipped. Below the optical modes the scattering comes from few of the vectors, and is the least sure. Warming fills the low modes, but its thermal factor also weakens every one-phonon line, so the warm spectrum can lie under the cold one at high energies.

| Energy (meV) | 20 K, Q 0 to 2 | 20 K, Q 2 to 4 | 20 K, Q 4 to 6 | 20 K, Q 6 to 8 | 20 K, Q 8 to 10 | 300 K, Q 2 to 10 |
| --- | --- | --- | --- | --- | --- | --- |
| 0.0 to 0.7 | 0.1 | 0.0 | 2.3 | 20.0 | 17.2 | 78.9 |
| 0.7 to 1.3 | 0.3 | 12.0 | 16.0 | 67.6 | 69.5 | 300.4 |
| 1.3 to 2.0 | 0.2 | 14.8 | 34.0 | 61.3 | 129.1 | 369.2 |
| 2.0 to 2.6 | 0.4 | 14.7 | 41.8 | 86.3 | 140.9 | 384.4 |
| 2.6 to 3.3 | 0.5 | 22.7 | 54.2 | 113.8 | 149.4 | 408.4 |
| 3.3 to 3.9 | 1.0 | 33.1 | 86.3 | 164.8 | 232.6 | 551.7 |
| 3.9 to 4.6 | 2.1 | 45.6 | 130.9 | 275.4 | 382.6 | 788.3 |
| 4.6 to 5.2 | 2.3 | 49.7 | 143.3 | 271.8 | 416.5 | 756.4 |
| 5.2 to 5.9 | 2.7 | 42.0 | 124.4 | 227.3 | 361.3 | 589.2 |
| 5.9 to 6.5 | 3.3 | 60.6 | 158.6 | 297.9 | 441.9 | 694.3 |
| 6.5 to 7.2 | 4.1 | 64.1 | 169.1 | 307.8 | 501.6 | 695.3 |
| 7.2 to 7.8 | 4.3 | 52.3 | 140.6 | 267.5 | 411.7 | 541.5 |
| 7.8 to 8.5 | 5.0 | 56.4 | 151.3 | 280.4 | 448.0 | 542.6 |
| 8.5 to 9.1 | 5.3 | 59.2 | 155.7 | 293.6 | 460.3 | 528.2 |
| 9.1 to 9.8 | 5.8 | 56.3 | 150.4 | 286.7 | 434.0 | 480.1 |
| 9.8 to 10.4 | 6.3 | 55.0 | 144.3 | 278.2 | 434.4 | 449.6 |
| 10.4 to 11.1 | 6.1 | 48.0 | 132.5 | 246.0 | 385.2 | 379.9 |
| 11.1 to 11.7 | 6.5 | 47.1 | 126.9 | 235.3 | 372.2 | 348.9 |
| 11.7 to 12.4 | 5.7 | 38.5 | 102.4 | 192.3 | 310.1 | 275.7 |
| 12.4 to 13.0 | 6.4 | 36.6 | 97.4 | 180.8 | 283.1 | 246.5 |
| 13.0 to 13.7 | 5.9 | 33.6 | 90.3 | 164.4 | 268.6 | 219.5 |
| 13.7 to 14.3 | 7.4 | 36.8 | 96.8 | 179.0 | 280.2 | 225.8 |
| 14.3 to 15.0 | 5.2 | 25.5 | 66.9 | 122.1 | 198.1 | 152.1 |
| 15.0 to 15.6 | 5.2 | 23.6 | 59.9 | 115.1 | 185.1 | 136.5 |
| 15.6 to 16.3 | 4.3 | 18.7 | 49.2 | 93.4 | 147.5 | 106.3 |
| 16.3 to 16.9 | 0.9 | 2.9 | 7.6 | 15.3 | 26.7 | 17.8 |
| 18.2 to 18.9 | 1.2 | 5.8 | 13.6 | 26.9 | 38.4 | 26.5 |
| 18.9 to 19.5 | 6.5 | 31.7 | 91.1 | 161.6 | 255.3 | 169.3 |
| 19.5 to 20.2 | 6.1 | 32.5 | 80.7 | 147.7 | 232.4 | 152.3 |
| 20.2 to 20.8 | 5.5 | 26.7 | 71.3 | 127.8 | 200.4 | 129.1 |
| 22.8 to 23.4 | 2.5 | 15.7 | 38.5 | 76.4 | 115.6 | 73.1 |
| 23.4 to 24.1 | 1.4 | 6.9 | 17.5 | 34.4 | 58.5 | 34.3 |
| 24.1 to 24.7 | 2.7 | 14.2 | 38.7 | 74.6 | 112.1 | 68.3 |
| 24.7 to 25.4 | 1.1 | 7.2 | 14.4 | 30.4 | 53.3 | 29.4 |

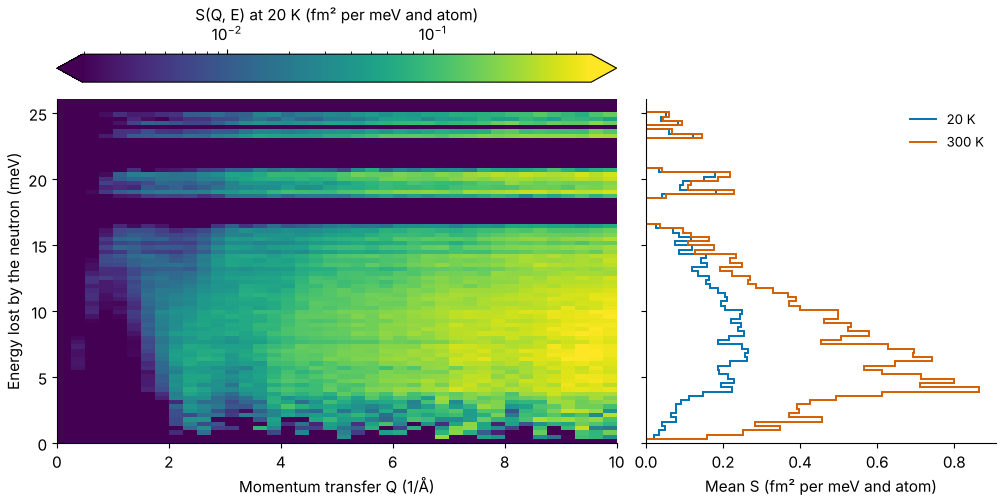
The coherent one-phonon scattering by a powder of ordering F1-1 at 20 K (left, on a logarithmic scale), and its mean over Q from 2 to 10 1/Å at two temperatures (right). The speckle comes from sampling 100 vectors in each shell of Q.

These are the peaks of the mean spectrum at 20 K. A peak is a bin, 0.33 meV wide, that stands over three combined standard errors above the dip between it and any higher one. The search starts after the first bin that lies wholly above 0.1 THz, and at most the ten highest are listed.

| Energy (meV) | THz | S (fm² per meV and atom) | Standard error of S over ten batches of directions |
| --- | --- | --- | --- |
| 4.7 | 1.14 | 0.2282 | ±0.0070 |
| 7.0 | 1.69 | 0.2653 | ±0.0066 |
| 8.3 | 2.01 | 0.2535 | ±0.0052 |
| 9.9 | 2.40 | 0.2503 | ±0.0028 |
| 10.9 | 2.64 | 0.2105 | ±0.0028 |
| 13.5 | 3.27 | 0.1583 | ±0.0030 |
| 14.2 | 3.43 | 0.1547 | ±0.0013 |
| 19.0 | 4.61 | 0.1826 | ±0.0042 |
| 20.4 | 4.92 | 0.1788 | ±0.0038 |
| 23.3 | 5.63 | 0.1231 | ±0.0022 |

## Ordering F1-9

The phonons are the learned potential's, from a supercell of 1664 atoms. In each of 40 shells of Q, 0.25 1/Å thick, 100 vectors were drawn at random. The table gives S(Q, E) in thousandths of fm² per meV and atom, averaged over ranges of Q in 1/Å. Empty rows are skipped. Below the optical modes the scattering comes from few of the vectors, and is the least sure. Warming fills the low modes, but its thermal factor also weakens every one-phonon line, so the warm spectrum can lie under the cold one at high energies.

| Energy (meV) | 20 K, Q 0 to 2 | 20 K, Q 2 to 4 | 20 K, Q 4 to 6 | 20 K, Q 6 to 8 | 20 K, Q 8 to 10 | 300 K, Q 2 to 10 |
| --- | --- | --- | --- | --- | --- | --- |
| 0.0 to 0.6 | 0.0 | 0.1 | 0.3 | 24.1 | 6.5 | 64.0 |
| 0.6 to 1.3 | 0.3 | 7.2 | 29.8 | 43.2 | 58.4 | 261.7 |
| 1.3 to 1.9 | 0.4 | 13.7 | 51.1 | 57.3 | 126.0 | 396.3 |
| 1.9 to 2.5 | 0.3 | 17.4 | 37.0 | 109.9 | 172.3 | 456.7 |
| 2.5 to 3.2 | 0.6 | 24.1 | 57.6 | 121.1 | 170.4 | 454.7 |
| 3.2 to 3.8 | 1.6 | 33.8 | 97.5 | 193.0 | 285.7 | 645.9 |
| 3.8 to 4.4 | 2.1 | 47.8 | 131.3 | 255.2 | 404.5 | 792.4 |
| 4.4 to 5.0 | 2.3 | 51.5 | 127.5 | 259.6 | 404.8 | 724.1 |
| 5.0 to 5.7 | 2.9 | 57.1 | 145.9 | 290.8 | 452.4 | 744.6 |
| 5.7 to 6.3 | 3.2 | 55.5 | 151.3 | 285.4 | 441.0 | 678.4 |
| 6.3 to 6.9 | 3.9 | 60.5 | 164.3 | 296.7 | 486.8 | 678.7 |
| 6.9 to 7.6 | 4.1 | 56.0 | 149.7 | 280.8 | 455.5 | 590.1 |
| 7.6 to 8.2 | 4.5 | 51.3 | 143.1 | 262.1 | 414.9 | 511.6 |
| 8.2 to 8.8 | 5.3 | 55.2 | 142.9 | 277.2 | 436.6 | 503.6 |
| 8.8 to 9.5 | 5.8 | 55.0 | 147.3 | 288.2 | 447.7 | 491.3 |
| 9.5 to 10.1 | 6.0 | 55.8 | 150.0 | 284.0 | 442.2 | 466.2 |
| 10.1 to 10.7 | 5.7 | 49.1 | 133.8 | 254.2 | 383.1 | 392.1 |
| 10.7 to 11.3 | 6.0 | 46.7 | 124.9 | 231.5 | 368.8 | 351.4 |
| 11.3 to 12.0 | 6.4 | 44.7 | 122.7 | 221.5 | 352.4 | 324.1 |
| 12.0 to 12.6 | 6.2 | 38.1 | 99.7 | 190.0 | 292.6 | 260.7 |
| 12.6 to 13.2 | 6.0 | 33.5 | 90.8 | 168.8 | 261.0 | 223.5 |
| 13.2 to 13.9 | 6.3 | 33.5 | 92.5 | 170.5 | 269.8 | 218.8 |
| 13.9 to 14.5 | 6.0 | 29.2 | 76.7 | 142.7 | 225.8 | 178.5 |
| 14.5 to 15.1 | 5.6 | 27.5 | 71.9 | 133.1 | 208.8 | 161.1 |
| 15.1 to 15.8 | 4.9 | 24.5 | 61.7 | 118.2 | 181.9 | 136.9 |
| 15.8 to 16.4 | 2.2 | 9.7 | 25.0 | 47.8 | 70.9 | 53.4 |
| 16.4 to 17.0 | 2.8 | 11.6 | 29.4 | 57.7 | 90.7 | 62.8 |
| 17.6 to 18.3 | 1.2 | 6.9 | 17.4 | 31.8 | 50.5 | 32.7 |
| 18.3 to 18.9 | 1.2 | 6.5 | 17.3 | 33.7 | 50.5 | 33.9 |
| 18.9 to 19.5 | 6.0 | 32.3 | 82.7 | 149.4 | 241.9 | 153.7 |
| 19.5 to 20.2 | 3.7 | 20.4 | 50.0 | 90.6 | 141.5 | 91.6 |
| 20.2 to 20.8 | 4.9 | 26.1 | 65.4 | 115.8 | 182.9 | 116.8 |
| 20.8 to 21.4 | 2.5 | 12.7 | 31.2 | 55.0 | 90.2 | 56.3 |
| 22.7 to 23.3 | 2.1 | 10.7 | 28.8 | 53.7 | 81.7 | 50.6 |
| 23.3 to 23.9 | 4.2 | 21.0 | 59.7 | 112.7 | 170.5 | 104.2 |
| 23.9 to 24.6 | 2.1 | 10.2 | 27.9 | 52.5 | 82.1 | 48.5 |

These are the peaks of the mean spectrum at 20 K. A peak is a bin, 0.32 meV wide, that stands over three combined standard errors above the dip between it and any higher one. The search starts after the first bin that lies wholly above 0.1 THz, and at most the ten highest are listed.

| Energy (meV) | THz | S (fm² per meV and atom) | Standard error of S over ten batches of directions |
| --- | --- | --- | --- |
| 6.8 | 1.64 | 0.2557 | ±0.0027 |
| 9.0 | 2.17 | 0.2432 | ±0.0043 |
| 13.7 | 3.31 | 0.1489 | ±0.0021 |
| 15.0 | 3.62 | 0.1204 | ±0.0017 |
| 16.9 | 4.08 | 0.0480 | ±0.0009 |
| 18.4 | 4.46 | 0.0540 | ±0.0011 |
| 19.4 | 4.68 | 0.1383 | ±0.0020 |
| 20.0 | 4.84 | 0.0972 | ±0.0018 |
| 20.6 | 4.99 | 0.1143 | ±0.0017 |
| 23.8 | 5.75 | 0.0913 | ±0.0038 |

## Limits

The bars cover the sampling alone. Incoherent scattering, absorption, scattering by several phonons and the modes' widths are left out, as is which Q and E an instrument can reach.
